# Phonon polaritons: LiInAgAuI6, polymorph F1

The nominal charges in LiInAgAuI6 are Li +1, In +3, Ag +1, Au +1 and I -1.

## Ordering F1-1 (P1)

It stands for 69% of the polymorph at 300 K. Its modes are its own, so what follows isn't averaged with other orderings.

The modes are from r²SCAN+rVV10, and the response to a field from r²SCAN, in our DFT code.

Light and a polar vibration of the same frequency mix into a phonon polariton. Its wave vector is k = 2πν√ε(ν), where ε(ν) is ε∞ plus each mode's S/(ν₀² − ν²). The strengths S follow from the Born charges and the modes, and are printed in the log of the infrared spectrum.

With ε∞ of 4.455, 4.250 and 4.335 along x, y and z, and without damping, these give the following. A dash marks a negative permittivity, at which no wave travels. Only the diagonal is used, which is approximate in a crystal of this low symmetry.

| cm⁻¹ | ε xx | ε yy | ε zz | k/2π along x, y, z's fields (cm⁻¹) |
| --- | --- | --- | --- | --- |
| 5.4 | 6.86 | 5.36 | 6.39 | 14 13 14 |
| 10.4 | 6.95 | 5.39 | 6.46 | 27 24 26 |
| 15.4 | 7.13 | 5.46 | 6.62 | 41 36 40 |
| 20.4 | 7.48 | 5.47 | 6.74 | 56 48 53 |
| 25.4 | 8.17 | 5.65 | 6.76 | 73 60 66 |
| 30.4 | -7.12 | 2.56 | -3.94 | – 49 – |
| 35.4 | -19.48 | 5.90 | -0.67 | – 86 – |
| 40.4 | 4.97 | 3.99 | 3.32 | 90 81 74 |
| 45.4 | 6.14 | 5.75 | 4.40 | 112 109 95 |
| 50.4 | 6.36 | 5.41 | 5.38 | 127 117 117 |
| 55.4 | 5.76 | 4.17 | -20.79 | 133 113 – |
| 60.4 | 26.63 | 4.06 | 0.50 | 312 122 43 |
| 65.4 | 4.82 | 4.82 | 4.79 | 144 144 143 |
| 70.4 | 5.98 | 6.70 | 7.30 | 172 182 190 |
| 75.4 | 5.74 | 4.21 | 4.00 | 181 155 151 |
| 80.4 | 6.01 | 4.98 | 4.87 | 197 180 177 |
| 85.4 | 8.26 | 6.52 | 5.56 | 245 218 201 |
| 90.4 | 3.51 | 2.90 | 5.62 | 169 154 214 |
| 95.4 | 2.22 | 3.94 | 5.73 | 142 189 228 |
| 100.4 | 4.29 | 4.30 | 4.88 | 208 208 222 |
| 105.4 | 4.96 | 4.56 | 5.31 | 235 225 243 |
| 110.4 | 5.54 | 4.79 | 5.70 | 260 242 263 |
| 115.4 | 1.52 | 3.95 | 6.14 | 142 229 286 |
| 120.4 | 3.59 | 1.12 | -9.37 | 228 128 – |
| 125.4 | 5.34 | 4.51 | 4.49 | 290 266 266 |
| 130.4 | 5.65 | 4.72 | 5.14 | 310 283 296 |
| 135.4 | 5.89 | 4.83 | 5.38 | 329 298 314 |
| 140.4 | 6.19 | 4.96 | 5.73 | 349 313 336 |
| 145.4 | 6.54 | 5.11 | 6.25 | 372 329 363 |
| 150.4 | 7.05 | 5.18 | 4.94 | 399 342 334 |
| 155.4 | 7.83 | 5.31 | 6.18 | 435 358 386 |
| 160.4 | 9.40 | 5.58 | 6.85 | 492 379 420 |
| 165.4 | 14.45 | 6.00 | 7.90 | 629 405 465 |
| 170.4 | -49.89 | 7.00 | 10.24 | – 451 545 |
| 175.4 | -1.58 | 13.19 | 27.67 | – 637 923 |
| 180.4 | 1.67 | 3.67 | -0.85 | 233 345 – |
| 185.4 | 3.07 | 9.10 | 3.64 | 325 559 354 |
| 190.4 | 3.82 | -4.72 | -5.28 | 372 – – |
| 195.4 | -12.02 | -9.86 | -1.11 | – – – |
| 200.4 | 3.62 | 2.73 | 2.81 | 381 331 336 |
| 205.4 | 4.29 | 3.32 | 3.35 | 425 374 376 |
| 210.4 | 4.75 | 3.63 | 3.70 | 459 401 405 |
| 215.4 | 5.24 | 3.83 | 3.96 | 493 422 429 |
| 220.4 | 5.89 | 3.98 | 4.18 | 535 440 451 |
| 225.4 | 7.08 | 4.11 | 4.38 | 600 457 472 |
| 230.4 | 10.99 | 4.22 | 4.61 | 764 473 494 |
| 235.4 | -16.71 | 4.31 | 4.40 | – 489 494 |
| 240.4 | 0.59 | 4.42 | 4.82 | 185 505 528 |
| 245.4 | 2.62 | 4.52 | 5.06 | 397 522 552 |
| 250.4 | 3.60 | 4.64 | 5.32 | 475 540 577 |
| 255.4 | 4.41 | 4.79 | 5.65 | 537 559 607 |
| 260.4 | 5.53 | 5.00 | 6.12 | 613 582 644 |
| 265.4 | 8.71 | 5.32 | 6.90 | 783 612 697 |
| 270.4 | -19.34 | 5.91 | 8.32 | – 657 780 |
| 275.4 | -0.10 | 8.37 | 14.48 | – 797 1048 |
| 280.4 | 1.65 | -2.34 | -12.04 | 360 – – |
| 285.4 | 2.36 | 3.01 | 1.90 | 438 495 394 |
| 290.4 | 2.35 | -1.28 | -94.09 | 445 – – |
| 295.4 | 3.03 | 4.62 | 1.01 | 514 635 297 |
| 300.4 | 3.47 | 8.53 | 4.47 | 560 878 635 |
| 305.4 | 3.18 | 2.83 | 1.82 | 544 514 412 |
| 310.4 | 3.36 | 4.45 | 3.01 | 569 655 538 |
| 315.4 | 3.51 | 8.78 | 5.46 | 591 935 737 |
| 320.4 | 3.50 | 0.52 | 1.36 | 600 230 374 |
| 325.4 | 3.59 | 2.44 | 2.47 | 617 508 511 |
| 330.4 | 3.65 | 2.96 | 2.83 | 632 568 556 |
| 335.4 | 3.71 | 3.22 | 3.04 | 646 602 585 |
| 340.4 | 3.75 | 3.38 | 3.19 | 659 626 608 |
| 345.4 | 3.79 | 3.49 | 3.30 | 673 645 627 |
| 350.4 | 3.83 | 3.57 | 3.39 | 686 662 645 |
| 355.4 | 3.86 | 3.64 | 3.46 | 698 678 661 |
| 360.4 | 3.89 | 3.69 | 3.52 | 711 692 676 |
| 365.4 | 3.92 | 3.74 | 3.58 | 723 706 691 |
| 370.4 | 3.94 | 3.77 | 3.62 | 736 719 705 |
| 375.4 | 3.97 | 3.81 | 3.67 | 748 732 719 |
| 380.4 | 3.99 | 3.83 | 3.70 | 760 745 732 |
| 385.4 | 4.01 | 3.86 | 3.74 | 771 757 745 |
| 390.4 | 4.02 | 3.88 | 3.77 | 783 769 758 |
| 395.4 | 4.04 | 3.90 | 3.79 | 795 781 770 |
| 400.4 | 4.06 | 3.92 | 3.82 | 806 792 782 |

Where some of the whole tensor's principal values are negative and others positive the crystal is hyperbolic, and guides light on cones. These are the ranges over which the number of negative values stays the same, leaving out those narrower than 3 cm⁻¹:

| From (cm⁻¹) | To (cm⁻¹) | Signs |
| --- | --- | --- |
| 170 | 177 | one principal value negative |
| 177 | 182 | one principal value negative |
| 183 | 186 | one principal value negative |
| 234 | 240 | one principal value negative |
| 269 | 276 | one principal value negative |
| 279 | 286 | one principal value negative |
| 290 | 296 | one principal value negative |
| 317 | 321 | one principal value negative |

A flat face binds a surface polariton near where ε rises through −1, and a small sphere resonates where it rises through −2. Taking each axis as if it were isotropic, and leaving out crossings that lie within 1 cm⁻¹ of a mode with strength along that axis:

| Axis | ε = −1 (cm⁻¹) | ε = −2 (cm⁻¹) |
| --- | --- | --- |
| x | 239, 274 | 175, 238, 273 |
| y | 178, 281, 303, 319 | 178, 189, 280, 319 |
| z | 180, 189, 283, 293, 318 | 180, 189, 283, 293, 318 |

With a break of under 0.5 cm⁻¹ taken as none, the widest band in which ε is under −1 is 169.7–175.8 cm⁻¹ along x, 278.6–280.8 cm⁻¹ along y and 278.6–283.2 cm⁻¹ along z. Such a band can end within 1 cm⁻¹ of a mode, and so at a crossing that the table leaves out.

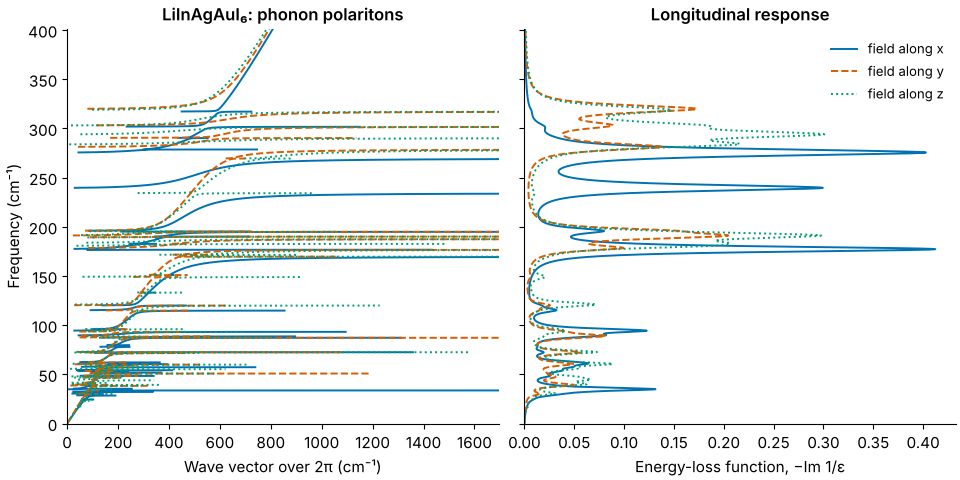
Left: the dispersion of light in ordering F1-1 (P1), without damping, for a field along each Cartesian axis. No wave travels where a curve is missing. Right: the energy-loss function with the assumed widths, which peaks at the longitudinal frequencies.

The widest ranges over which it is hyperbolic without a break, on a grid with steps of 0.07 cm⁻¹, are 170–182, 279–286 and 269–276 cm⁻¹.

## Ordering S9 (P1)

It stands for 29% of the polymorph at 300 K. Its modes are its own, so what follows isn't averaged with other orderings.

The modes are from r²SCAN+rVV10, and the response to a field from r²SCAN, in our DFT code.

Light and a polar vibration of the same frequency mix into a phonon polariton. Its wave vector is k = 2πν√ε(ν), where ε(ν) is ε∞ plus each mode's S/(ν₀² − ν²). The strengths S follow from the Born charges and the modes, and are printed in the log of the infrared spectrum.

With ε∞ of 4.413, 4.298 and 4.218 along x, y and z, and without damping, these give the following. A dash marks a negative permittivity, at which no wave travels. Only the diagonal is used, which is approximate in a crystal of this low symmetry.

| cm⁻¹ | ε xx | ε yy | ε zz | k/2π along x, y, z's fields (cm⁻¹) |
| --- | --- | --- | --- | --- |
| 5.4 | 6.70 | 5.26 | 6.27 | 14 12 14 |
| 10.4 | 6.79 | 5.28 | 6.34 | 27 24 26 |
| 15.4 | 6.97 | 5.36 | 6.61 | 41 36 40 |
| 20.4 | 7.40 | 5.34 | 6.60 | 55 47 52 |
| 25.4 | 7.47 | 5.49 | 7.09 | 69 60 68 |
| 30.4 | 9.20 | 4.93 | 3.76 | 92 67 59 |
| 35.4 | 0.29 | 5.66 | 7.33 | 19 84 96 |
| 40.4 | 4.62 | 4.55 | 5.76 | 87 86 97 |
| 45.4 | 6.32 | 5.02 | 4.00 | 114 102 91 |
| 50.4 | 7.36 | 5.22 | 9.08 | 137 115 152 |
| 55.4 | 6.75 | 5.46 | 5.73 | 144 129 133 |
| 60.4 | 6.90 | 4.79 | 1.97 | 159 132 85 |
| 65.4 | 4.70 | 4.72 | 4.89 | 142 142 145 |
| 70.4 | 5.56 | 5.49 | 6.84 | 166 165 184 |
| 75.4 | 6.14 | 4.32 | 2.97 | 187 157 130 |
| 80.4 | 4.96 | 4.92 | 4.61 | 179 178 173 |
| 85.4 | 6.66 | 5.36 | 5.36 | 220 198 198 |
| 90.4 | -5.16 | 0.85 | 2.38 | – 83 139 |
| 95.4 | 2.95 | 4.64 | 3.63 | 164 206 182 |
| 100.4 | 4.91 | 5.04 | 4.88 | 222 225 222 |
| 105.4 | 5.78 | 5.54 | 5.53 | 253 248 248 |
| 110.4 | 21.35 | 17.36 | 1.57 | 510 460 138 |
| 115.4 | 4.41 | 4.45 | 5.24 | 242 243 264 |
| 120.4 | 5.01 | 3.13 | 2.54 | 269 213 192 |
| 125.4 | 5.38 | 4.49 | 4.75 | 291 266 273 |
| 130.4 | 5.65 | 4.74 | 5.14 | 310 284 296 |
| 135.4 | 5.89 | 4.87 | 5.31 | 329 299 312 |
| 140.4 | 6.19 | 5.03 | 5.60 | 349 315 332 |
| 145.4 | 6.57 | 5.24 | 5.97 | 373 333 355 |
| 150.4 | 7.27 | -7.23 | -8.68 | 405 – – |
| 155.4 | 7.72 | 5.25 | 6.15 | 432 356 385 |
| 160.4 | 9.39 | 5.60 | 6.95 | 491 380 423 |
| 165.4 | 14.75 | 6.10 | 8.28 | 635 408 476 |
| 170.4 | -35.90 | 7.33 | 11.52 | – 461 578 |
| 175.4 | -2.82 | -24.04 | -104.54 | – – – |
| 180.4 | 1.75 | 4.86 | 0.38 | 238 398 111 |
| 185.4 | 2.85 | 9.62 | 2.78 | 313 575 309 |
| 190.4 | 3.76 | -3.23 | -1.30 | 369 – – |
| 195.4 | 6.44 | 7.84 | 2.95 | 496 547 335 |
| 200.4 | 3.27 | 2.53 | 2.98 | 363 319 346 |
| 205.4 | 4.10 | 3.27 | 3.43 | 416 371 380 |
| 210.4 | 4.55 | 3.61 | 3.73 | 449 400 406 |
| 215.4 | 4.97 | 3.83 | 3.96 | 480 422 429 |
| 220.4 | 5.46 | 3.99 | 4.16 | 515 440 450 |
| 225.4 | 6.21 | 4.12 | 4.34 | 562 457 470 |
| 230.4 | 7.79 | 4.23 | 4.52 | 643 474 490 |
| 235.4 | 16.32 | 4.35 | 4.73 | 951 491 512 |
| 240.4 | -3.79 | 4.38 | 4.86 | – 503 530 |
| 245.4 | 1.72 | 4.49 | 5.11 | 322 520 555 |
| 250.4 | 3.18 | 4.60 | 5.41 | 447 537 582 |
| 255.4 | 4.13 | 4.73 | 5.81 | 519 555 616 |
| 260.4 | 5.21 | 4.89 | 6.42 | 595 576 660 |
| 265.4 | 7.73 | 5.15 | 7.50 | 738 602 727 |
| 270.4 | -171.21 | 5.46 | 8.48 | – 632 788 |
| 275.4 | -0.83 | 8.02 | 23.81 | – 780 1344 |
| 280.4 | 1.40 | 2.63 | -10.38 | 332 455 – |
| 285.4 | 2.22 | 4.60 | -0.78 | 425 612 – |
| 290.4 | 2.65 | 4.18 | 0.07 | 473 594 76 |
| 295.4 | 2.98 | 5.64 | 1.61 | 510 702 375 |
| 300.4 | 3.67 | 13.55 | 2.38 | 576 1106 463 |
| 305.4 | 3.08 | 2.67 | 2.75 | 536 499 506 |
| 310.4 | 3.29 | 5.12 | 3.37 | 563 702 570 |
| 315.4 | 5.74 | 199.94 | 65.12 | 756 4460 2545 |
| 320.4 | 3.44 | 1.21 | 2.29 | 594 353 485 |
| 325.4 | 3.53 | 2.49 | 2.77 | 611 513 542 |
| 330.4 | 3.60 | 2.96 | 2.99 | 626 568 571 |
| 335.4 | 3.65 | 3.22 | 3.13 | 641 601 594 |
| 340.4 | 3.70 | 3.38 | 3.24 | 655 626 613 |
| 345.4 | 3.74 | 3.50 | 3.32 | 668 646 629 |
| 350.4 | 3.78 | 3.59 | 3.39 | 681 664 645 |
| 355.4 | 3.81 | 3.66 | 3.45 | 694 680 660 |
| 360.4 | 3.84 | 3.71 | 3.50 | 706 695 674 |
| 365.4 | 3.87 | 3.76 | 3.54 | 719 709 688 |
| 370.4 | 3.90 | 3.80 | 3.58 | 731 722 701 |
| 375.4 | 3.92 | 3.84 | 3.62 | 743 735 714 |
| 380.4 | 3.94 | 3.87 | 3.65 | 755 748 727 |
| 385.4 | 3.96 | 3.89 | 3.68 | 767 760 739 |
| 390.4 | 3.98 | 3.91 | 3.70 | 779 772 751 |
| 395.4 | 3.99 | 3.94 | 3.73 | 790 784 763 |

Where some of the whole tensor's principal values are negative and others positive the crystal is hyperbolic, and guides light on cones. These are the ranges over which the number of negative values stays the same, leaving out those narrower than 3 cm⁻¹:

| From (cm⁻¹) | To (cm⁻¹) | Signs |
| --- | --- | --- |
| 172 | 175 | one principal value negative |
| 177 | 182 | one principal value negative |
| 238 | 243 | one principal value negative |
| 270 | 277 | one principal value negative |
| 278 | 287 | one principal value negative |
| 289 | 292 | one principal value negative |
| 315 | 319 | one principal value negative |

A flat face binds a surface polariton near where ε rises through −1, and a small sphere resonates where it rises through −2. Taking each axis as if it were isotropic, and leaving out crossings that lie within 1 cm⁻¹ of a mode with strength along that axis:

| Axis | ε = −1 (cm⁻¹) | ε = −2 (cm⁻¹) |
| --- | --- | --- |
| x | 176, 242, 275 | 241, 274 |
| y | 176, 191, 279, 303, 318 | 176, 191, 303, 318 |
| z | 180, 190, 285 | 179, 284 |

With a break of under 0.5 cm⁻¹ taken as none, the widest band in which ε is under −1 is 169.5–176.3 cm⁻¹ along x, 315.5–318.0 cm⁻¹ along y and 277.5–285.1 cm⁻¹ along z. Such a band can end within 1 cm⁻¹ of a mode, and so at a crossing that the table leaves out.

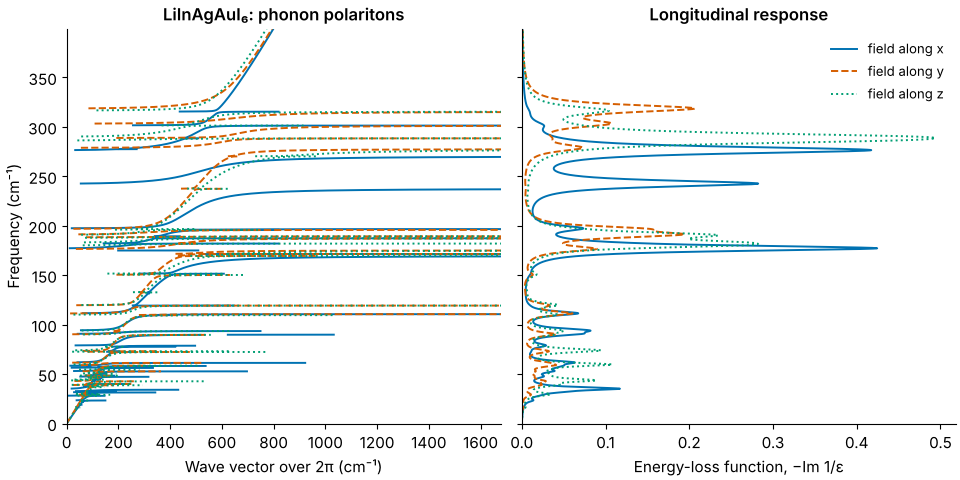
Left: the dispersion of light in ordering S9 (P1), without damping, for a field along each Cartesian axis. No wave travels where a curve is missing. Right: the energy-loss function with the assumed widths, which peaks at the longitudinal frequencies.

The widest ranges over which it is hyperbolic without a break, on a grid with steps of 0.07 cm⁻¹, are 172–182, 278–287 and 270–277 cm⁻¹.
